# Infrared spectrum and reflectivity: ZrBClO3, polymorph S1

The nominal charges in ZrBClO3 are Zr +4, B +3, Cl -1 and O -2.

## The lines

A vibration absorbs infrared light if it moves charge. Its dipole p is the sum over the atoms of the Born charge times the mass-weighted eigenvector over the root of the mass. The modes are from r²SCAN+rVV10 and the Born charges from r²SCAN, both in our DFT code. A line's strength, averaged over directions, is 974.88 |p|² in km/mol of cells, with p in e/√amu. For the strongest, at 1387 cm⁻¹ (B1u), that is 974.88 × 9.22217 = 8990.5 km/mol, or 2247.6 for each of the cell's 4 formula units.

| cm⁻¹ | µm | Symmetry | Strength (km/mol per formula unit) | Share of all (%) | Share along x, y, z (%) | Kinetic energy and motion |
| --- | --- | --- | --- | --- | --- | --- |
| 99.9 | 100.1 | B2u (∥ b) | 7.61 | 0.1 | 0 100 0 | Cl 54%, O 40% |
| 117.2 | 85.3 | B1u (∥ c) | 21.0 | 0.3 | 0 0 100 | Cl 55%, Zr 32% |
| 123.6 | 80.9 | B3u (∥ a) | 41.4 | 0.5 | 100 0 0 | Cl 86% |
| 157.5 | 63.5 | B3u (∥ a) | 61.5 | 0.8 | 100 0 0 | O 53%, Zr 34% |
| 163.0 | 61.3 | B2u (∥ b) | 70.4 | 0.9 | 0 100 0 | O 57%, Cl 25%, Zr 18% |
| 172.2 | 58.1 | B1u (∥ c) | 1.00 | 0.0 | 0 0 100 | O 49%, Zr 27%, Cl 23% |
| 176.6 | 56.6 | B1u (∥ c) | 80.2 | 1.1 | 0 0 100 | O 54%, Cl 27% |
| 221.7 | 45.1 | B3u (∥ a) | 146 | 1.9 | 100 0 0 | Cl 68%, Zr 16%, O 15% |
| 244.9 | 40.8 | B1u (∥ c) | 168 | 2.2 | 0 0 100 | Cl 70%, O 17% |
| 267.6 | 37.4 | B3u (∥ a) | 7.81 | 0.1 | 100 0 0 | O 62%, Cl 21% |
| 291.8 | 34.3 | B2u (∥ b) | 193 | 2.5 | 0 100 0 | O 85%; turns BO₃ groups |
| 306.5 | 32.6 | B3u (∥ a) | 0.185 | 0.0 | 100 0 0 | Zr 59%, O 40% |
| 320.5 | 31.2 | B1u (∥ c) | 132 | 1.7 | 0 0 100 | Zr 51%, O 41% |
| 354.4 | 28.2 | B2u (∥ b) | 547 | 7.2 | 0 100 0 | O 79%; stretches Zr–O |
| 407.0 | 24.6 | B3u (∥ a) | 425 | 5.6 | 100 0 0 | O 74%, Zr 19%; shifts BO₃ groups, stretching Zr–O |
| 466.6 | 21.4 | B1u (∥ c) | 318 | 4.2 | 0 0 100 | O 71%, Zr 17%; shifts BO₃ groups |
| 566.2 | 17.7 | B2u (∥ b) | 12.4 | 0.2 | 0 100 0 | O 85%; bends BO₃ groups |
| 654.3 | 15.3 | B3u (∥ a) | 156 | 2.1 | 100 0 0 | B 77%, O 22%; bends BO₃ groups |
| 655.3 | 15.3 | B1u (∥ c) | 35.4 | 0.5 | 0 0 100 | B 70%, O 30%; bends BO₃ groups |
| 741.3 | 13.5 | B1u (∥ c) | 94.3 | 1.2 | 0 0 100 | O 79%, B 18%; bends BO₃ groups |
| 779.1 | 12.8 | B3u (∥ a) | 23.0 | 0.3 | 100 0 0 | O 78%, B 19%; bends BO₃ groups |
| 1066.3 | 9.4 | B3u (∥ a) | 12.1 | 0.2 | 100 0 0 | O 98%; stretches B–O symmetrically |
| 1075.2 | 9.3 | B1u (∥ c) | 3.04 | 0.0 | 0 0 100 | O 96%; stretches B–O symmetrically |
| 1153.5 | 8.7 | B2u (∥ b) | 1787 | 23.6 | 0 100 0 | B 72%, O 28%; stretches B–O out of phase |
| 1386.8 | 7.2 | B1u (∥ c) | 2248 | 29.7 | 0 0 100 | B 73%, O 26%; stretches B–O out of phase |
| 1410.7 | 7.1 | B3u (∥ a) | 979 | 12.9 | 100 0 0 | B 71%, O 29%; stretches B–O out of phase |

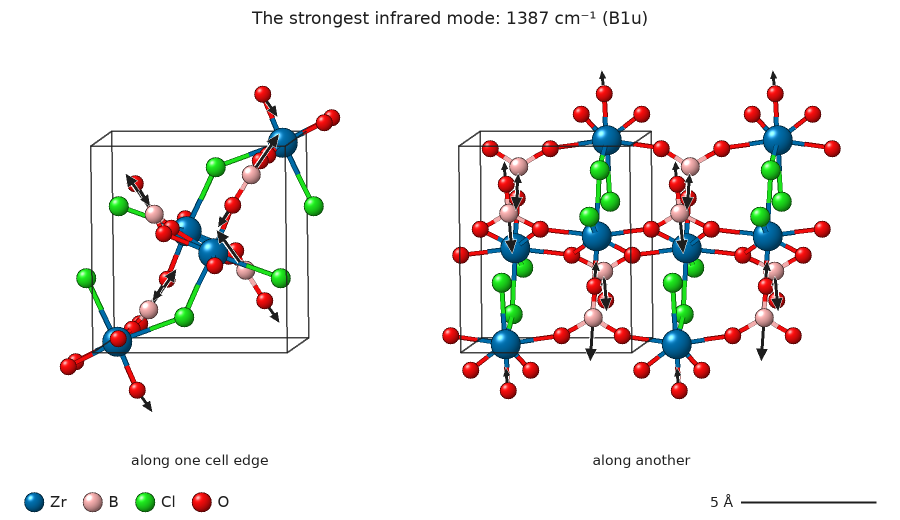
The strongest infrared mode of polymorph S1 of ZrBClO3, at 1387 cm⁻¹ (B1u). Its kinetic energy and motion: B 73%, O 26%; stretches B–O out of phase. The arrows give the atoms' displacements, much enlarged and seen along two edges of the cell. Those under 15% of the largest are left out.

## The spectrum

A line's oscillator tensor is S(αβ) = 4π(e²/4πε₀) p(α) p(β)/V, with e²/4πε₀ = 14.400 eV Å and V = 356.76 Å³, times 521.47² to put it in cm⁻². With ε∞, from the permittivity's run, in the last row:

| cm⁻¹ | S xx | yy | zz | yz | xz | xy |
| --- | --- | --- | --- | --- | --- | --- |
| 99.9 | 0 | 4307 | 0 | 0 | 0 | 0 |
| 117.2 | 0 | 0 | 11904 | 0 | 0 | 0 |
| 123.6 | 23404 | 0 | 0 | 0 | 0 | 0 |
| 157.5 | 34807 | 0 | 0 | 0 | 0 | 0 |
| 163.0 | 0 | 39839 | 0 | 0 | 0 | 0 |
| 172.2 | 0 | 0 | 568 | 0 | 0 | 0 |
| 176.6 | 0 | 0 | 45406 | 0 | 0 | 0 |
| 221.7 | 82681 | 0 | 0 | 0 | 0 | 0 |
| 244.9 | 0 | 0 | 95086 | 0 | 0 | 0 |
| 267.6 | 4420 | 0 | 0 | 0 | 0 | 0 |
| 291.8 | 0 | 109187 | 0 | 0 | 0 | 0 |
| 306.5 | 105 | 0 | 0 | 0 | 0 | 0 |
| 320.5 | 0 | 0 | 74755 | 0 | 0 | 0 |
| 354.4 | 0 | 309837 | 0 | 0 | 0 | 0 |
| 407.0 | 240550 | 0 | 0 | 0 | 0 | 0 |
| 466.6 | 0 | 0 | 179773 | 0 | 0 | 0 |
| 566.2 | 0 | 7024 | 0 | 0 | 0 | 0 |
| 654.3 | 88055 | 0 | 0 | 0 | 0 | 0 |
| 655.3 | 0 | 0 | 20051 | 0 | 0 | 0 |
| 741.3 | 0 | 0 | 53381 | 0 | 0 | 0 |
| 779.1 | 13004 | 0 | 0 | 0 | 0 | 0 |
| 1066.3 | 6839 | 0 | 0 | 0 | 0 | 0 |
| 1075.2 | 0 | 0 | 1719 | 0 | 0 | 0 |
| 1153.5 | 0 | 1011493 | 0 | 0 | 0 | 0 |
| 1386.8 | 0 | 0 | 1271967 | 0 | 0 | 0 |
| 1410.7 | 554036 | 0 | 0 | 0 | 0 | 0 |
| ε∞ | 3.424 | 3.413 | 3.603 | 0.000 | 0.000 | 0.000 |

Each line is a damped oscillator, which adds S/(ω₀² − ω² − iγω) to ε∞. A harmonic calculation gives no γ, so for drawing and tabulating the curves it is set to 3 cm⁻¹ plus 2% of ω₀, which is a setting and not a result. The peaks' heights rest on that, and their areas don't. With the complex index N = √ε, the reflectivity at normal incidence is |(N − 1)/(N + 1)|² and the absorption coefficient is 4πω Im N, with ω in cm⁻¹. Where a line is strong enough for its longitudinal frequency to lie well above it compared with the damping, the real part of the permittivity along its polarisation is negative over much of the range between the two, so light of that polarisation is strongly reflected there (a reststrahlen band), with a peak reflectivity that depends on the assumed damping.

| cm⁻¹ | ε xx (real, imaginary) | ε yy (real, imaginary) | ε zz (real, imaginary) | Reflectivity along x, y, z (%) | Mean absorption (cm⁻¹) |
| --- | --- | --- | --- | --- | --- |
| 20 | 10.15, 0.03 | 9.93, 0.02 | 9.95, 0.02 | 27.3 26.9 26.9 | 0.867 |
| 40 | 10.42, 0.06 | 10.11, 0.04 | 10.15, 0.05 | 27.8 27.2 27.3 | 3.84 |
| 60 | 10.95, 0.11 | 10.48, 0.08 | 10.53, 0.08 | 28.7 27.9 28.0 | 10.6 |
| 80 | 11.97, 0.22 | 11.34, 0.21 | 11.29, 0.17 | 30.4 29.4 29.3 | 29.3 |
| 100 | 14.40, 0.60 | 10.51, 8.74 | 13.28, 0.56 | 34.0 35.7 32.4 | 592 |
| 120 | 28.38, 12.98 | 10.83, 0.39 | 1.70, 9.29 | 49.4 28.5 37.7 | 1616 |
| 140 | 9.74, 2.13 | 13.97, 0.81 | 10.54, 0.66 | 27.2 33.4 28.0 | 322 |
| 160 | -10.32, 21.61 | 28.75, 20.45 | 16.09, 1.71 | 65.4 52.4 36.3 | 4128 |
| 180 | 4.94, 1.16 | 2.82, 1.41 | -10.20, 18.89 | 15.1 9.2 65.1 | 3504 |
| 200 | 11.61, 1.70 | 7.17, 0.46 | 5.83, 1.20 | 30.2 20.9 17.8 | 488 |
| 220 | 23.15, 41.99 | 9.27, 0.39 | 11.94, 1.52 | 60.8 25.6 30.6 | 3506 |
| 240 | -4.46, 2.14 | 11.35, 0.53 | 29.73, 19.97 | 71.5 29.4 52.6 | 4014 |
| 260 | 1.60, 1.05 | 14.64, 1.08 | -5.30, 3.36 | 4.7 34.4 67.8 | 3204 |
| 280 | 2.34, 0.53 | 24.18, 5.62 | 2.56, 1.02 | 5.0 44.6 7.0 | 1236 |
| 300 | 4.10, 0.32 | -5.16, 10.31 | 7.41, 1.57 | 11.6 55.7 22.1 | 4090 |
| 320 | 5.39, 0.32 | 10.63, 2.86 | 5.39, 24.82 | 15.9 29.2 54.2 | 4915 |
| 340 | 6.85, 0.44 | 27.98, 9.89 | -1.57, 1.53 | 20.0 48.1 48.2 | 3383 |
| 360 | 9.00, 0.79 | -41.03, 38.66 | 1.88, 0.52 | 25.1 82.4 3.2 | 11007 |
| 380 | 13.55, 2.21 | -13.72, 3.34 | 3.56, 0.37 | 33.2 88.8 9.6 | 6570 |
| 400 | 29.12, 20.72 | -6.35, 1.13 | 4.94, 0.40 | 52.7 88.7 14.5 | 7435 |
| 420 | -15.77, 8.23 | -3.20, 0.57 | 6.62, 0.63 | 80.7 86.2 19.5 | 10584 |
| 440 | -5.15, 1.50 | -1.45, 0.35 | 9.79, 1.67 | 81.4 79.3 27.0 | 6949 |
| 460 | -1.84, 0.61 | -0.31, 0.24 | 18.77, 14.74 | 73.7 55.1 45.8 | 6863 |
| 480 | -0.23, 0.34 | 0.49, 0.18 | -8.44, 5.48 | 40.1 3.3 72.0 | 7497 |
| 500 | 0.75, 0.23 | 1.10, 0.14 | -1.98, 1.07 | 0.9 0.2 63.1 | 3460 |
| 520 | 1.43, 0.17 | 1.60, 0.13 | 0.19, 0.45 | 0.9 1.4 12.0 | 1108 |
| 540 | 1.96, 0.15 | 2.05, 0.15 | 1.30, 0.26 | 2.8 3.2 0.7 | 495 |
| 560 | 2.42, 0.14 | 2.56, 0.57 | 2.00, 0.18 | 4.8 5.9 3.0 | 676 |
| 580 | 2.87, 0.16 | 2.04, 0.25 | 2.51, 0.15 | 6.7 3.3 5.2 | 443 |
| 600 | 3.40, 0.23 | 2.43, 0.10 | 2.94, 0.14 | 8.9 4.8 7.0 | 343 |
| 620 | 4.23, 0.48 | 2.69, 0.07 | 3.38, 0.19 | 12.1 5.9 8.8 | 493 |
| 640 | 6.11, 2.06 | 2.89, 0.06 | 4.02, 0.51 | 19.5 6.7 11.4 | 1488 |
| 660 | -1.30, 5.58 | 3.06, 0.05 | 2.66, 1.51 | 38.7 7.4 9.1 | 6456 |
| 680 | 0.40, 0.78 | 3.22, 0.05 | 3.22, 0.31 | 8.0 8.1 8.2 | 1678 |
| 700 | 1.47, 0.29 | 3.36, 0.05 | 3.83, 0.28 | 1.3 8.6 10.6 | 599 |
| 720 | 2.01, 0.17 | 3.49, 0.05 | 4.65, 0.67 | 3.1 9.2 13.7 | 689 |
| 740 | 2.38, 0.14 | 3.62, 0.05 | 3.91, 4.02 | 4.6 9.7 20.5 | 3040 |
| 760 | 2.75, 0.24 | 3.74, 0.05 | 1.93, 0.79 | 6.2 10.1 4.2 | 1161 |
| 780 | 2.46, 0.94 | 3.86, 0.05 | 2.72, 0.24 | 6.5 10.6 6.1 | 1251 |
| 800 | 2.36, 0.19 | 3.98, 0.06 | 3.10, 0.13 | 4.5 11.1 7.6 | 381 |
| 820 | 2.61, 0.08 | 4.11, 0.06 | 3.34, 0.09 | 5.5 11.5 8.6 | 224 |
| 840 | 2.76, 0.05 | 4.24, 0.07 | 3.51, 0.07 | 6.2 12.0 9.3 | 182 |
| 860 | 2.88, 0.04 | 4.37, 0.07 | 3.65, 0.06 | 6.7 12.5 9.8 | 167 |
| 880 | 2.98, 0.04 | 4.52, 0.08 | 3.78, 0.05 | 7.1 13.0 10.3 | 165 |
| 900 | 3.06, 0.03 | 4.68, 0.10 | 3.88, 0.05 | 7.4 13.5 10.7 | 170 |
| 920 | 3.13, 0.03 | 4.86, 0.11 | 3.98, 0.05 | 7.7 14.1 11.1 | 181 |
| 940 | 3.20, 0.03 | 5.06, 0.13 | 4.08, 0.05 | 8.0 14.8 11.4 | 199 |
| 960 | 3.27, 0.03 | 5.30, 0.16 | 4.17, 0.05 | 8.3 15.6 11.7 | 225 |
| 980 | 3.34, 0.03 | 5.58, 0.19 | 4.27, 0.06 | 8.6 16.4 12.1 | 261 |
| 1000 | 3.41, 0.04 | 5.93, 0.25 | 4.36, 0.06 | 8.8 17.5 12.4 | 312 |
| 1020 | 3.48, 0.05 | 6.36, 0.32 | 4.46, 0.06 | 9.1 18.7 12.8 | 391 |
| 1040 | 3.57, 0.08 | 6.94, 0.44 | 4.57, 0.07 | 9.5 20.3 13.2 | 530 |
| 1060 | 3.63, 0.24 | 7.75, 0.65 | 4.69, 0.10 | 9.8 22.3 13.6 | 897 |
| 1080 | 3.45, 0.15 | 8.95, 1.03 | 4.75, 0.14 | 9.0 25.1 13.8 | 1104 |
| 1100 | 3.56, 0.07 | 10.93, 1.89 | 4.87, 0.10 | 9.4 29.1 14.2 | 1507 |
| 1120 | 3.65, 0.05 | 14.59, 4.45 | 5.02, 0.11 | 9.8 35.6 14.7 | 2883 |
| 1140 | 3.74, 0.05 | 20.02, 16.36 | 5.18, 0.12 | 10.1 47.4 15.2 | 8351 |
| 1160 | 3.82, 0.06 | -10.34, 26.77 | 5.36, 0.14 | 10.4 66.1 15.8 | 21689 |
| 1180 | 3.91, 0.06 | -10.06, 6.51 | 5.57, 0.17 | 10.8 73.7 16.4 | 16667 |
| 1200 | 4.01, 0.08 | -5.48, 2.44 | 5.82, 0.21 | 11.1 74.6 17.2 | 12351 |
| 1220 | 4.12, 0.09 | -3.08, 1.24 | 6.12, 0.26 | 11.6 72.3 18.0 | 9525 |
| 1240 | 4.26, 0.11 | -1.68, 0.75 | 6.50, 0.33 | 12.1 67.0 19.1 | 7369 |
| 1260 | 4.42, 0.14 | -0.78, 0.50 | 6.99, 0.44 | 12.6 56.2 20.4 | 5472 |
| 1280 | 4.63, 0.18 | -0.14, 0.35 | 7.64, 0.61 | 13.4 33.2 22.1 | 3559 |
| 1300 | 4.90, 0.25 | 0.33, 0.27 | 8.57, 0.91 | 14.3 7.5 24.3 | 2334 |
| 1320 | 5.27, 0.37 | 0.69, 0.21 | 9.98, 1.51 | 15.5 1.2 27.3 | 2434 |
| 1340 | 5.83, 0.59 | 0.97, 0.16 | 12.32, 2.92 | 17.3 0.2 31.8 | 3465 |
| 1360 | 6.73, 1.09 | 1.20, 0.13 | 16.37, 7.42 | 20.1 0.3 39.2 | 6644 |
| 1380 | 8.29, 2.59 | 1.40, 0.11 | 14.45, 25.05 | 24.9 0.7 52.5 | 18393 |
| 1400 | 9.07, 8.59 | 1.56, 0.09 | -11.27, 17.09 | 34.5 1.2 66.7 | 31255 |
| 1420 | -2.33, 9.26 | 1.70, 0.08 | -7.86, 5.25 | 47.0 1.7 70.8 | 32183 |
| 1440 | -1.99, 2.78 | 1.82, 0.07 | -4.44, 2.29 | 44.7 2.2 70.1 | 23179 |
| 1460 | -0.38, 1.15 | 1.92, 0.06 | -2.48, 1.26 | 26.5 2.6 66.0 | 15517 |
| 1480 | 0.55, 0.61 | 2.01, 0.05 | -1.27, 0.79 | 4.8 3.0 57.5 | 9688 |
| 1500 | 1.12, 0.37 | 2.09, 0.05 | -0.45, 0.54 | 0.8 3.3 41.1 | 5976 |
| 1520 | 1.49, 0.25 | 2.17, 0.04 | 0.13, 0.39 | 1.3 3.7 14.9 | 3133 |
| 1540 | 1.76, 0.18 | 2.23, 0.04 | 0.57, 0.30 | 2.1 3.9 2.6 | 1756 |
| 1560 | 1.97, 0.14 | 2.29, 0.04 | 0.92, 0.23 | 2.9 4.2 0.4 | 1188 |
| 1580 | 2.12, 0.11 | 2.35, 0.03 | 1.19, 0.19 | 3.5 4.4 0.4 | 883 |
| 1600 | 2.25, 0.09 | 2.40, 0.03 | 1.41, 0.16 | 4.0 4.6 0.8 | 692 |
| 1620 | 2.35, 0.07 | 2.44, 0.03 | 1.60, 0.13 | 4.4 4.8 1.4 | 563 |
| 1640 | 2.44, 0.06 | 2.49, 0.02 | 1.76, 0.11 | 4.8 5.0 2.0 | 469 |
| 1660 | 2.51, 0.05 | 2.53, 0.02 | 1.89, 0.09 | 5.1 5.2 2.5 | 399 |
| 1680 | 2.57, 0.04 | 2.56, 0.02 | 2.01, 0.08 | 5.4 5.3 3.0 | 345 |
| 1700 | 2.63, 0.04 | 2.60, 0.02 | 2.11, 0.07 | 5.6 5.5 3.4 | 302 |
| 1720 | 2.67, 0.03 | 2.63, 0.02 | 2.20, 0.06 | 5.8 5.6 3.8 | 268 |
| 1740 | 2.72, 0.03 | 2.66, 0.02 | 2.28, 0.06 | 6.0 5.7 4.1 | 239 |
| 1760 | 2.75, 0.03 | 2.68, 0.02 | 2.36, 0.05 | 6.2 5.9 4.5 | 216 |

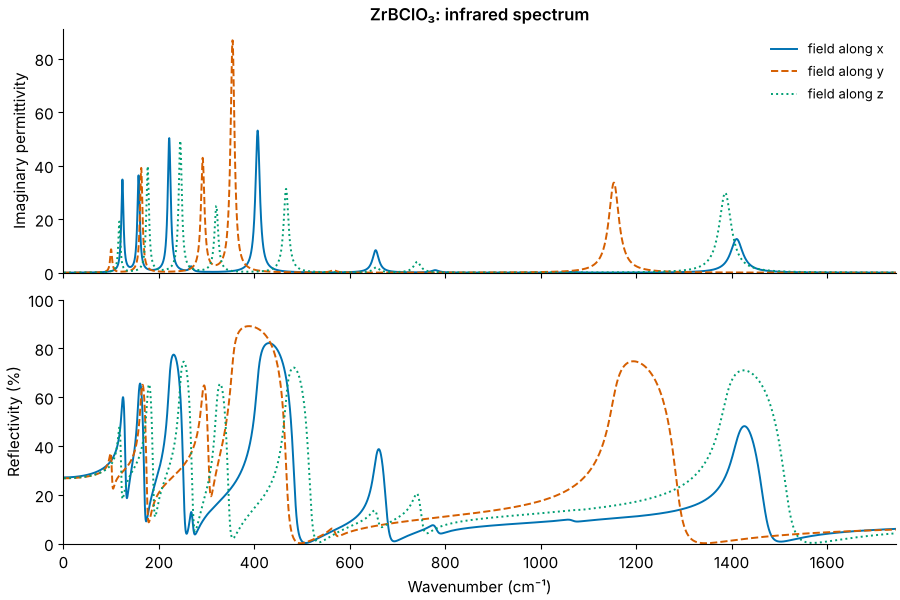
The imaginary permittivity (top) and the reflectivity at normal incidence (bottom) of polymorph S1 of ZrBClO3, for light polarised along each Cartesian axis. Each line has an assumed width of 3 cm⁻¹ plus 2% of its frequency.

Without damping, the widest bands of negative permittivity are 407–484 cm⁻¹ along x; 1154–1287 cm⁻¹ along y; 1387–1516 cm⁻¹ along z.

## Error bars

The whole strength is 7570 ± 214 km/mol per formula unit. Worked out again, it changes by 213.2 with the Born charges raised by the program's estimate of their error. With the field's response in HSE06 instead it is 7456 km/mol per formula unit, which the error bar leaves out.

The error bars are numerical, and rounded up. They leave out the functional's own error, which is usually the larger, and all effects of temperature.

## Limits

Widths are assumed. Overtones, combinations, free carriers and the shifts that a powder's grains cause are left out.
